# Isotope shifts of the vibrations: Sn4B6Pb5O18, polymorph F2

The nominal charges in Sn4B6Pb5O18 are Sn +2, B +3, Pb +2 and O -2.

## Ordering F2-6 (P1)

It stands for 44% of the polymorph at 300 K. Its modes are its own, so what follows isn't averaged with other orderings.

The modes are from r²SCAN+rVV10, in our DFT code.

Changing an isotope changes the masses and leaves the force constants alone, so the shifts show which atoms each line belongs to. The dynamical matrix was built again from the force constants that were calculated for the vibrations at Γ, with each of the elements below in turn given another mass, and modes were paired by the overlap of their eigenvectors. A star marks a pair whose squared overlap is under 0.7, where the new mass mixes neighbouring modes and the shift means little. The masses are physical constants.

| Element | Usual mass (amu) | Substituted mass (amu) |
| --- | --- | --- |
| B | 10.810 | 10.013 |
| O | 15.999 | 17.999 |
| Sn | 118.710 | 123.905 |

| cm⁻¹ | Symmetry | B's share (%), and shift with ¹⁰B (cm⁻¹) | O's share (%), and shift with ¹⁸O (cm⁻¹) | Sn's share (%), and shift with ¹²⁴Sn (cm⁻¹) |
| --- | --- | --- | --- | --- |
| 18.0 | A | 2, 0.02 | 52, -0.56 | 9, -0.04 |
| 28.8 | A | 2, 0.02 | 40, -0.70 | 24, -0.15 |
| 35.2 | A | 3, 0.04 | 17, -0.36 | 18, -0.14 |
| 37.2 | A | 2, 0.03 | 15, -0.34 | 17, -0.14 |
| 40.7 | A | 2, 0.03 | 24, -0.60 | 27, -0.24 |
| 44.9 | A | 2, 0.03 | 34, -0.96 | 23, -0.22 |
| 51.6 | A | 3, 0.06 | 33, -0.98 | 14, -0.16 |
| 53.8 | A | 2, 0.04 | 28, -0.96 | 21, -0.25 |
| 55.4 | A | 2, 0.05 | 17, -0.54 | 20, -0.25 |
| 61.6 | A | 3, 0.07 | 32, -1.24 | 31, -0.42 |
| 63.4 | A | 3, 0.07 | 22, -0.85 | 24, -0.33 |
| 64.3 | A | 4, 0.08 | 30, -1.15 | 38, -0.52 |
| 66.3 | A | 4, 0.09 | 20, -0.83 | 45, -0.64 |
| 71.2 | A | 3, 0.08 | 22, -0.97 | 42, -0.65 |
| 73.0 | A | 4, 0.11 | 27, -1.22 | 36, -0.56 |
| 78.5 | A | 3, 0.09 | 24, -1.14 | 23, -0.40 |
| 80.0 | A | 2, 0.05 | 18, -0.91 | 40, -0.68 |
| 82.5 | A | 2, 0.05 | 18, -0.96 | 36, -0.63 |
| 85.7 | A | 2, 0.07 | 23, -1.16 | 21, -0.39 |
| 88.1 | A | 5, 0.15 | 34, -1.74 | 41, -0.81 |
| 90.6 | A | 2, 0.07 | 32, -1.66 | 24, -0.46 |
| 92.5 | A | 3, 0.09 | 22, -1.12 | 34, -0.64 |
| 94.2 | A | 4, 0.13 | 29, -1.62 | 27, -0.52 |
| 98.5 | A | 4, 0.15 | 39, -2.31 | 18, -0.39 |
| 103.4 | A | 2, 0.08 | 22, -1.43 | 31, -0.66 |
| 106.9 | A | 2, 0.07 | 42, -2.92 | 13, -0.31 |
| 110.0 | A | 4, 0.16 | 56, -3.27 | 20, -0.47 |
| 114.2 | A | 3, 0.14 | 57, -3.75 | 15, -0.37 |
| 118.6 | A | 3, 0.15 | 45, -3.21 | 20, -0.50 |
| 125.0 | A | 4, 0.16 | 50, -3.61 | 26, -0.69 |
| 131.2 | A | 5, 0.24 | 69, -5.03 | 11, -0.30 |
| 136.4 | A | 5, 0.27 | 77, -6.01 | 13, -0.39 |
| 138.7 | A | 4, 0.21 | 70, -5.43 | 22, -0.63 |
| 147.3 | A | 5, 0.26 | 78, -6.54 | 11, -0.32 |
| 151.2 | A | 5, 0.26 | 74, -6.38 | 15, -0.46 |
| 155.1 | A | 5, 0.30 | 82, -7.24 | 5, -0.18 |
| 159.0 | A | 4, 0.25 | 75, -6.72 | 10, -0.34 |
| 177.3 | A | 3, 0.18 | 80, -8.06 | 15, -0.55 |
| 182.3 | A | 7, 0.45 | 81, -8.46 | 6, -0.24 |
| 196.1 | A | 6, 0.46 | 77, -8.69 | 14, -0.56 |
| 208.8 | A | 5, 0.42 | 81, -9.73 | 10, -0.45 |
| 211.4 | A | 6, 0.49 | 82, -9.91 | 9, -0.41 |
| 273.9 | A | 9, 0.91 | 79, -12.43 | 7, -0.42 |
| 276.0 | A | 10, 0.99 | 77, -12.24 | 9, -0.50 |
| 279.5 | A | 9, 0.92 | 80, -12.82 | 5, -0.30 |
| 297.6 | A | 9, 0.94 | 80, -13.69 | 6, -0.41 |
| 305.3 | A | 8, 0.90 | 74, -12.99 | 17, -1.08 |
| 312.2 | A | 9, 1.05 | 72, -12.97 | 18, -1.16 |
| 314.1 | A | 11, 1.31 | 76, -13.69 | 10, -0.69 |
| 322.6 | A | 12, 1.42 | 76, -14.16 | 8, -0.56 |
| 331.7 | A | 10, 1.25 | 77, -14.77 | 10, -0.72 |
| 341.5 | A | 9, 1.18 | 79, -15.62 | 10, -0.71 |
| 350.0 | A | 9, 1.16 | 77, -15.55 | 12, -0.91 |
| 354.0 | A | 8, 1.07 | 80, -16.28 | 11, -0.85 |
| 359.5 | A | 11, 1.40 | 77, -16.06 | 11, -0.86 |
| 365.9 | A | 15, 2.08 | 75, -15.81 | 6, -0.49 |
| 368.1 | A | 9, 1.26 | 79, -16.76 | 11, -0.84 |
| 381.5 | A | 14, 1.93 | 73, -16.11 | 12, -0.97 |
| 386.3 | A | 8, 1.21 | 79, -17.45 | 12, -0.98 |
| 416.7 | A | 21, 3.25 | 66, -16.01 | 11, -1.00 |
| 570.9 | A | 11, 2.31 | 88, -29.00 | 1, -0.13 |
| 575.3 | A | 8, 1.71 | 91, -30.26 | 0, -0.05 |
| 580.2 | A | 9, 2.00 | 90, -30.04 | 1, -0.07 |
| 590.4 | A | 8, 1.78 | 91, -31.07 | 0, -0.01 |
| 596.8 | A | 9, 1.93 | 90, -30.84 | 2, -0.19 |
| 607.6 | A | 10, 2.16 | 89, -31.24 | 1, -0.16 |
| 611.1 | A | 9, 2.09 | 89, -31.46 | 1, -0.16 |
| 615.9 | A | 9, 1.95 | 90, -32.05 | 1, -0.10 |
| 618.9 | A | 9, 2.15 | 89, -31.89 | 1, -0.16 |
| 625.9 | A | 10, 2.20 | 89, -32.25 | 1, -0.14 |
| 629.2 | A | 10, 2.26 | 89, -32.23 | 1, -0.19 |
| 636.2 | A | 11, 2.58 | 87, -31.99 | 2, -0.25 |
| 719.3 | A | 76, 21.54 | 24, -9.41 | 0, -0.01 |
| 719.9 | A | 77, 21.90 | 23, -8.93 | 0, -0.01 |
| 723.8 | A | 78, 22.11 | 22, -8.88 | 0, -0.01 |
| 726.6 | A | 74, 21.32 | 25, -10.12 | 0, -0.02 |
| 728.6 | A | 76, 21.85 | 24, -9.49 | 0, -0.01 |
| 735.5 | A | 71, 20.58 | 29, -11.60 | 0, -0.04 |
| 935.5 | A | 0, 0.06 | 100, -53.36 | 0, 0.00 |
| 940.2 | A | 0, 0.11 | 99, -53.51 | 0, -0.02 |
| 953.3 | A | 0, 0.13 | 99, -54.13 | 0, -0.07 |
| 957.2 | A | 0, 0.15 | 99, -54.34 | 0, -0.06 |
| 961.6 | A | 1, 0.39 | 98, -54.19 | 0, -0.09 |
| 964.0 | A | 0, 0.15 | 99, -54.67 | 0, -0.09 |
| 1200.1 | A | 74, 35.11 | 26, -16.98 | 0, -0.01 |
| 1210.7 | A | 75, 35.56 | 25, -16.92 | 0, 0.00 |
| 1213.0 | A | 75, 35.67 | 25, -16.88 | 0, 0.00 |
| 1218.5 | A | 75, 35.72 | 25, -17.13 | 0, 0.00 |
| 1223.9 | A | 74, 35.71 | 26, -17.45 | 0, -0.01 |
| 1233.1 | A | 74, 36.02 | 26, -17.53 | 0, 0.00 |
| 1236.8 | A | 74, 36.11 | 26, -17.60 | 0, 0.00 |
| 1244.0 | A | 74, 36.01 | 26, -18.15 | 0, -0.01 |
| 1257.3 | A | 73, 36.07 | 27, -18.81 | 0, 0.00 |
| 1262.0 | A | 73, 36.35 | 27, -18.67 | 0, 0.00 |
| 1307.0 | A | 72, 36.87 | 28, -20.49 | 0, -0.01 |
| 1309.8 | A | 72, 36.95 | 28, -20.54 | 0, 0.00 |

For a small change of mass, or a mode that the element dominates, and unless the mode mixes with a near one of its own symmetry, a shift is close to ω[√(1 − s(1 − m/m′)) − 1], where m and m′ are the two masses and s is the element's share of the kinetic energy. That is exact for a diatomic molecule, and for any mode to first order in the change of mass. For the mode at 964 cm⁻¹ (A) with ¹⁸O that is 964.0 × [√(1 − 0.991 × 0.1111) − 1] = -54.63 cm⁻¹, against -54.67 from the whole matrix. The shifts are harmonic, and leave out the change of volume and the disorder of a mixture of isotopes.

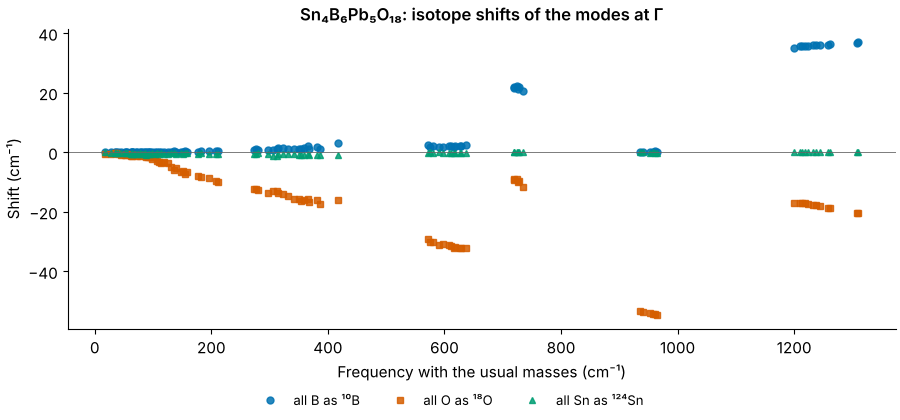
How far each real mode at Γ of ordering F2-6 (P1) moves when all atoms of one element are given another isotope's mass.

## Ordering F2-1 (P1)

It stands for 29% of the polymorph at 300 K. Its modes are its own, so what follows isn't averaged with other orderings.

The modes are from r²SCAN+rVV10, in our DFT code.

Changing an isotope changes the masses and leaves the force constants alone, so the shifts show which atoms each line belongs to. The dynamical matrix was built again from the force constants that were calculated for the vibrations at Γ, with each of the elements below in turn given another mass, and modes were paired by the overlap of their eigenvectors. A star marks a pair whose squared overlap is under 0.7, where the new mass mixes neighbouring modes and the shift means little. The masses are physical constants.

| Element | Usual mass (amu) | Substituted mass (amu) |
| --- | --- | --- |
| B | 10.810 | 10.013 |
| O | 15.999 | 17.999 |
| Sn | 118.710 | 123.905 |

| cm⁻¹ | Symmetry | B's share (%), and shift with ¹⁰B (cm⁻¹) | O's share (%), and shift with ¹⁸O (cm⁻¹) | Sn's share (%), and shift with ¹²⁴Sn (cm⁻¹) |
| --- | --- | --- | --- | --- |
| 31.8 | A | 2, 0.02 | 20, -0.40 | 17, -0.12 |
| 32.5 | A | 3, 0.03 | 20, -0.39 | 23, -0.17 |
| 38.7 | A | 2, 0.03 | 21, -0.50 | 25, -0.22 |
| 39.2 | A | 2, 0.03 | 17, -0.43 | 32, -0.27 |
| 42.5 | A | 3, 0.04 | 41, -1.05 | 18, -0.16 |
| 51.6 | A | 2, 0.04 | 17, -0.55 | 20, -0.22 |
| 53.4 | A | 4, 0.07 | 44, -1.49 | 20, -0.23 |
| 54.1 | A | 2, 0.04 | 22, -0.65 | 31, -0.37 |
| 58.0 | A | 3, 0.07 | 33, -1.18 | 10, -0.13 |
| 61.9 | A | 3, 0.07 | 23, -0.85 | 24, -0.34 |
| 63.1 | A | 4, 0.08 | 27, -1.10 | 21, -0.28 |
| 64.6 | A | 3, 0.08 | 33, -1.28 | 43, -0.60 |
| 66.4 | A | 3, 0.07 | 23, -0.92 | 47, -0.67 |
| 72.6 | A | 3, 0.08 | 27, -1.21 | 50, -0.79 |
| 73.6 | A | 2, 0.07 | 19, -0.89 | 28, -0.44 |
| 76.4 | A | 3, 0.09 | 27, -1.28 | 22, -0.38 |
| 80.9 | A | 2, 0.05 | 15, -0.73 | 32, -0.56 |
| 82.4 | A | 2, 0.07 | 23, -1.16 | 22, -0.39 |
| 84.1 | A | 1, 0.03 | 18, -0.99 | 33, -0.57 |
| 86.9 | A | 5, 0.17 | 41, -2.03 | 34, -0.64 |
| 92.9 | A | 3, 0.10 | 22, -1.28 | 34, -0.68 |
| 94.9 | A | 2, 0.09 | 35, -1.92 | 22, -0.47 |
| 96.1 | A | 3, 0.12 | 36, -1.94 | 31, -0.58 |
| 101.1 | A | 4, 0.13 | 39, -2.34 | 16, -0.36 |
| 105.1 | A | 3, 0.12 | 34, -2.38 | 36, -0.78 |
| 108.6 | A | 4, 0.14 | 57, -3.44 | 20, -0.47 |
| 112.8 | A | 2, 0.10 | 36, -2.59 | 12, -0.40 |
| 113.7 | A | 2, 0.10 | 36, -2.27 | 19, -0.34 |
| 119.0 | A | 4, 0.17 | 58, -3.92 | 16, -0.40 |
| 121.9 | A | 3, 0.15 | 49, -3.38 | 24, -0.61 |
| 134.0 | A | 5, 0.23 | 73, -5.60 | 15, -0.44 |
| 137.2 | A | 5, 0.23 | 69, -5.34 | 17, -0.48 |
| 140.4 | A | 5, 0.25 | 77, -6.15 | 16, -0.45 |
| 144.0 | A | 5, 0.25 | 80, -6.52 | 8, -0.24 |
| 155.1 | A | 5, 0.26 | 75, -6.64 | 10, -0.34 |
| 159.7 | A | 5, 0.29 | 82, -7.44 | 9, -0.30 |
| 163.6 | A | 5, 0.31 | 74, -6.85 | 10, -0.33 |
| 176.6 | A | 3, 0.22 | 80, -8.10 | 13, -0.48 |
| 183.6 | A | 6, 0.41 | 81, -8.50 | 8, -0.32 |
| 197.9 | A | 6, 0.46 | 78, -8.84 | 13, -0.56 |
| 208.7 | A | 6, 0.45 | 83, -9.99 | 7, -0.33 |
| 212.2 | A | 6, 0.48 | 82, -9.92 | 9, -0.42 |
| 266.3 | A | 9, 0.92 | 80, -12.21 | 3, -0.16 |
| 279.9 | A | 9, 0.90 | 77, -12.33 | 11, -0.68 |
| 283.3 | A | 9, 0.97 | 80, -13.12 | 5, -0.31 |
| 295.0 | A | 7, 0.79 | 74, -12.58 | 17, -1.07 |
| 304.0 | A | 9, 0.99 | 76, -13.27 | 14, -0.86 |
| 309.3 | A | 10, 1.08 | 74, -13.16 | 15, -0.96 |
| 314.1 | A | 11, 1.28 | 74, -13.38 | 12, -0.81 |
| 322.2 | A | 11, 1.26 | 77, -14.25 | 9, -0.62 |
| 332.6 | A | 10, 1.27 | 77, -14.68 | 11, -0.79 |
| 338.3 | A | 10, 1.24 | 81, -15.77 | 6, -0.43 |
| 343.5 | A | 11, 1.36 | 76, -15.09 | 11, -0.81 |
| 349.1 | A | 11, 1.43 | 78, -15.75 | 9, -0.63 |
| 355.5 | A | 10, 1.27 | 79, -16.19 | 10, -0.78 |
| 364.3 | A | 15, 2.04 | 74, -15.55 | 9, -0.68 |
| 374.4 | A | 10, 1.45 | 78, -16.82 | 11, -0.87 |
| 391.9 | A | 11, 1.64 | 75, -16.96 | 13, -1.07 |
| 394.8 | A | 8, 1.15 | 79, -17.94 | 13, -1.04 |
| 417.7 | A | 21, 3.24 | 66, -16.14 | 11, -0.97 |
| 566.0 | A | 11, 2.28 | 88, -28.77 | 1, -0.13 |
| 569.6 | A | 8, 1.59 | 92, -30.08 | 0, -0.03 |
| 571.9 | A | 8, 1.66 | 92, -30.21 | 0, -0.02 |
| 591.3 | A | 9, 2.05 | 90, -30.56 | 1, -0.11 |
| 595.2 | A | 11, 2.33 | 88, -30.18 | 2, -0.19 |
| 600.2 | A | 10, 2.28 | 88, -30.50 | 2, -0.20 |
| 613.4 | A | 10, 2.19 | 89, -31.63 | 1, -0.10 |
| 624.7 | A | 9, 2.15 | 89, -32.22 | 1, -0.16 |
| 626.4 | A | 8, 1.87 | 91, -32.73 | 1, -0.13 |
| 628.7 | A | 12, 2.61 | 87, -31.67 | 2, -0.22 |
| 633.4 | A | 9, 2.05 | 90, -32.83 | 1, -0.13 |
| 635.9 | A | 9, 2.15 | 90, -32.84 | 1, -0.14 |
| 719.2 | A | 77, 21.67 | 23, -9.25 | 0, -0.01 |
| 720.4 | A | 77, 21.91 | 23, -8.96 | 0, -0.01 |
| 722.6 | A | 77, 21.82 | 23, -9.19 | 0, -0.01 |
| 726.7 | A | 75, 21.47 | 25, -9.92 | 0, -0.01 |
| 728.7 | A | 76, 21.77 | 24, -9.60 | 0, -0.01 |
| 734.8 | A | 70, 20.49 | 29, -11.67 | 0, -0.04 |
| 935.7 | A | 0, 0.07 | 100, -53.35 | 0, 0.00 |
| 941.7 | A | 0, 0.04 | 100, -53.68 | 0, -0.03 |
| 951.2 | A | 0, 0.11 | 99, -54.05 | 0, -0.07 |
| 952.7 | A | 0, 0.17 | 99, -54.08 | 0, -0.06 |
| 959.3 | A | 1, 0.36 | 99, -54.13 | 0, -0.08 |
| 962.2 | A | 2, 0.53 | 98, -54.04 | 0, -0.09 |
| 1195.4 | A | 74, 34.90 | 26, -17.01 | 0, -0.01 |
| 1199.7 | A | 74, 35.04 | 26, -17.03 | 0, -0.01 |
| 1213.2 | A | 74, 35.27 | 26, -17.48 | 0, -0.01 |
| 1214.1 | A | 74, 35.53 | 26, -17.15 | 0, 0.00 |
| 1224.0 | A | 74, 35.41 | 26, -17.89 | 0, 0.00 |
| 1225.8 | A | 74, 35.92 | 25, -17.26 | 0, 0.00 |
| 1238.9 | A | 75, 36.31 | 25, -17.43 | 0, 0.00 |
| 1255.8 | A | 74, 36.69 | 26, -17.83 | 0, 0.00 |
| 1260.8 | A | 73, 36.32 | 27, -18.63 | 0, -0.01 |
| 1268.8 | A | 73, 36.49 | 27, -18.86 | 0, 0.00 |
| 1304.8 | A | 72, 36.80 | 28, -20.46 | 0, 0.00 |
| 1317.8 | A | 72, 37.18 | 28, -20.65 | 0, -0.01 |

For a small change of mass, or a mode that the element dominates, and unless the mode mixes with a near one of its own symmetry, a shift is close to ω[√(1 − s(1 − m/m′)) − 1], where m and m′ are the two masses and s is the element's share of the kinetic energy. That is exact for a diatomic molecule, and for any mode to first order in the change of mass. For the mode at 959 cm⁻¹ (A) with ¹⁸O that is 959.3 × [√(1 − 0.985 × 0.1111) − 1] = -54.03 cm⁻¹, against -54.13 from the whole matrix. The shifts are harmonic, and leave out the change of volume and the disorder of a mixture of isotopes.

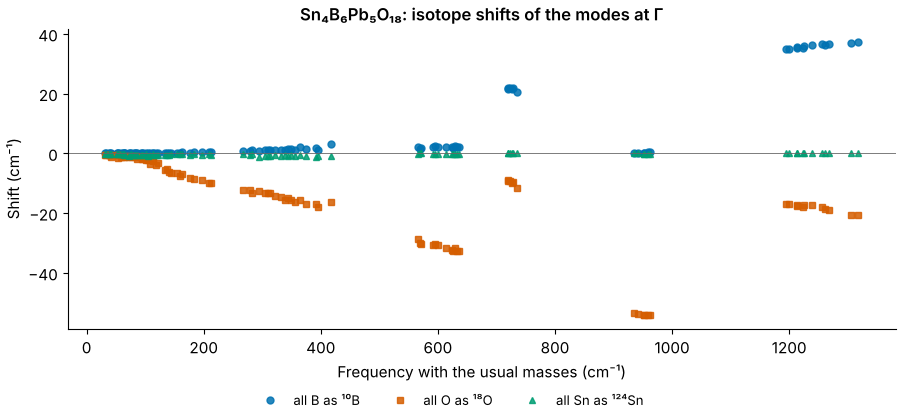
How far each real mode at Γ of ordering F2-1 (P1) moves when all atoms of one element are given another isotope's mass.

## Ordering F2-13 (P1)

It stands for 26% of the polymorph at 300 K. Its modes are its own, so what follows isn't averaged with other orderings.

The modes are from r²SCAN+rVV10, in our DFT code.

Changing an isotope changes the masses and leaves the force constants alone, so the shifts show which atoms each line belongs to. The dynamical matrix was built again from the force constants that were calculated for the vibrations at Γ, with each of the elements below in turn given another mass, and modes were paired by the overlap of their eigenvectors. A star marks a pair whose squared overlap is under 0.7, where the new mass mixes neighbouring modes and the shift means little. The masses are physical constants.

| Element | Usual mass (amu) | Substituted mass (amu) |
| --- | --- | --- |
| B | 10.810 | 10.013 |
| O | 15.999 | 17.999 |
| Sn | 118.710 | 123.905 |

| cm⁻¹ | Symmetry | B's share (%), and shift with ¹⁰B (cm⁻¹) | O's share (%), and shift with ¹⁸O (cm⁻¹) | Sn's share (%), and shift with ¹²⁴Sn (cm⁻¹) |
| --- | --- | --- | --- | --- |
| 14.8 | A | 2, 0.01 | 27, -0.24 | 16, -0.05 |
| 36.2 | A | 2, 0.03 | 14, -0.32 | 16, -0.13 |
| 39.1 | A | 2, 0.03 | 15, -0.37 | 21, -0.18 |
| 45.4 | A | 2, 0.04 | 36, -1.12 | 18, -0.18 |
| 47.6 | A | 3, 0.05 | 37, -1.01 | 18, -0.18 |
| 51.2 | A | 2, 0.04 | 24, -0.78 | 28, -0.32 |
| 53.0 | A | 1, 0.03 | 18, -0.51 | 22, -0.25 |
| 56.3 | A | 2, 0.04 | 22, -0.77 | 14, -0.17 |
| 60.3 | A | 3, 0.07 | 24, -0.88 | 15, -0.19 |
| 62.7 | A | 2, 0.05 | 14, -0.58 | 17, -0.23 |
| 65.4 | A | 3, 0.07 | 32, -1.24 | 35, -0.51 |
| 67.7 | A | 3, 0.08 | 23, -0.96 | 30, -0.45 |
| 69.6 | A | 3, 0.07 | 35, -1.50 | 32, -0.49 |
| 73.8 | A | 3, 0.09 | 26, -1.21 | 47, -0.75 |
| 76.3 | A | 2, 0.06 | 24, -1.15 | 47, -0.75 |
| 77.8 | A | 2, 0.07 | 21, -1.03 | 42, -0.70 |
| 82.6 | A | 2, 0.07 | 19, -0.95 | 30, -0.54 |
| 87.1 | A | 2, 0.05 | 12, -0.66 | 27, -0.52 |
| 88.4 | A | 2, 0.07 | 24, -1.18 | 33, -0.63 |
| 90.7 | A | 3, 0.10 | 23, -1.35 | 35, -0.70 |
| 93.4 | A | 5, 0.17 | 37, -2.18 | 35, -0.70 |
| 95.4 | A | 6, 0.21 | 43, -2.41 | 29, -0.59 |
| 97.6 | A | 3, 0.10 | 47, -2.54 | 11, -0.23 |
| 99.3 | A | 2, 0.09 | 27, -1.63 | 29, -0.59 |
| 103.6 | A | 3, 0.13 | 36, -2.22 | 24, -0.52 |
| 107.7 | A | 3, 0.12 | 38, -2.39 | 43, -0.98 |
| 111.5 | A | 4, 0.15 | 31, -2.13 | 16, -0.34 |
| 114.4 | A | 3, 0.13 | 58, -3.61 | 22, -0.54 |
| 118.8 | A | 3, 0.15 | 58, -4.05 | 17, -0.42 |
| 124.0 | A | 6, 0.27 | 71, -5.02 | 14, -0.37 |
| 133.4 | A | 3, 0.16 | 67, -5.08 | 21, -0.58 |
| 139.5 | A | 5, 0.27 | 70, -5.57 | 14, -0.40 |
| 146.5 | A | 5, 0.28 | 79, -6.61 | 12, -0.36 |
| 148.8 | A | 5, 0.27 | 74, -6.29 | 17, -0.54 |
| 151.5 | A | 5, 0.28 | 75, -6.57 | 6, -0.17 |
| 153.2 | A | 4, 0.22 | 77, -6.55 | 14, -0.46 |
| 160.0 | A | 5, 0.28 | 78, -7.02 | 9, -0.30 |
| 174.7 | A | 5, 0.29 | 84, -8.37 | 9, -0.34 |
| 189.6 | A | 6, 0.42 | 79, -8.53 | 11, -0.46 |
| 193.2 | A | 5, 0.34 | 81, -8.90 | 11, -0.46 |
| 206.3 | A | 7, 0.52 | 79, -9.35 | 11, -0.46 |
| 213.3 | A | 6, 0.49 | 83, -10.10 | 8, -0.37 |
| 258.5 | A | 10, 0.94 | 79, -11.73 | 2, -0.09 |
| 275.3 | A | 9, 0.92 | 79, -12.53 | 5, -0.31 |
| 282.8 | A | 9, 0.99 | 76, -12.46 | 9, -0.53 |
| 284.1 | A | 9, 0.97 | 79, -12.97 | 6, -0.38 |
| 307.3 | A | 8, 0.85 | 76, -13.36 | 17, -1.07 |
| 309.4 | A | 10, 1.20 | 72, -12.77 | 16, -1.03 |
| 314.5 | A | 10, 1.12 | 76, -13.69 | 13, -0.87 |
| 322.3 | A | 8, 0.92 | 80, -14.75 | 11, -0.75 |
| 329.9 | A | 10, 1.24 | 76, -14.45 | 11, -0.78 |
| 337.0 | A | 8, 1.04 | 77, -14.97 | 13, -0.94 |
| 344.9 | A | 10, 1.27 | 79, -15.72 | 10, -0.70 |
| 352.7 | A | 12, 1.57 | 77, -15.59 | 10, -0.76 |
| 361.5 | A | 14, 1.89 | 76, -15.88 | 7, -0.54 |
| 366.0 | A | 11, 1.43 | 78, -16.41 | 10, -0.79 |
| 370.3 | A | 8, 1.07 | 81, -17.16 | 11, -0.87 |
| 375.3 | A | 14, 1.97 | 77, -16.56 | 6, -0.45 |
| 390.1 | A | 8, 1.11 | 80, -17.81 | 13, -1.02 |
| 413.1 | A | 20, 3.10 | 66, -15.98 | 12, -1.02 |
| 567.0 | A | 9, 1.97 | 90, -29.43 | 0, -0.04 |
| 569.7 | A | 8, 1.59 | 92, -30.18 | 0, -0.01 |
| 578.2 | A | 9, 1.92 | 90, -29.93 | 1, -0.14 |
| 581.5 | A | 8, 1.64 | 91, -30.60 | 1, -0.09 |
| 588.2 | A | 10, 2.26 | 88, -29.92 | 1, -0.16 |
| 598.5 | A | 10, 2.31 | 88, -30.49 | 1, -0.16 |
| 612.7 | A | 10, 2.35 | 88, -31.17 | 1, -0.19 |
| 620.5 | A | 10, 2.26 | 89, -31.83 | 1, -0.15 |
| 624.1 | A | 11, 2.33 | 89, -32.17 | 1, -0.08 |
| 624.5 | A | 11, 2.52 | 88, -31.64 | 1, -0.14 |
| 628.0 | A | 12, 2.77 | 86, -31.38 | 2, -0.20 |
| 637.4 | A | 8, 1.91 | 91, -33.37 | 1, -0.09 |
| 720.0 | A | 76, 21.48 | 24, -9.54 | 0, -0.01 |
| 721.2 | A | 78, 22.01 | 22, -8.86 | 0, 0.00 |
| 722.7 | A | 77, 21.98 | 23, -8.98 | 0, -0.01 |
| 726.7 | A | 76, 21.61 | 24, -9.78 | 0, -0.01 |
| 727.4 | A | 74, 21.38 | 26, -10.01 | 0, -0.02 |
| 735.2 | A | 70, 20.39 | 30, -11.82 | 0, -0.05 |
| 933.7 | A | 0, 0.12 | 99, -53.13 | 0, -0.02 |
| 937.4 | A | 0, 0.07 | 100, -53.40 | 0, -0.03 |
| 943.1 | A | 1, 0.27 | 99, -53.41 | 0, -0.04 |
| 945.8 | A | 0, 0.08 | 99, -53.79 | 0, -0.06 |
| 968.7 | A | 1, 0.22 | 99, -54.87 | 0, -0.08 |
| 971.8 | A | 1, 0.39 | 98, -54.77 | 0, -0.09 |
| 1185.1 | A | 74, 34.71 | 26, -16.68 | 0, -0.01 |
| 1203.5 | A | 75, 35.27 | 25, -16.93 | 0, 0.00 |
| 1212.2 | A | 74, 35.39 | 26, -17.25 | 0, -0.01 |
| 1215.7 | A | 75, 35.73 | 25, -16.97 | 0, 0.00 |
| 1218.1 | A | 74, 35.67 | 26, -17.17 | 0, 0.00 |
| 1228.0 | A | 74, 35.60 | 26, -17.84 | 0, -0.01 |
| 1239.9 | A | 74, 36.23 | 26, -17.61 | 0, 0.00 |
| 1251.8 | A | 73, 36.06 | 27, -18.51 | 0, 0.00 |
| 1267.4 | A | 74, 36.85 | 26, -18.27 | 0, 0.00 |
| 1268.9 | A | 73, 36.55 | 27, -18.77 | 0, -0.01 |
| 1300.1 | A | 72, 36.64 | 28, -20.44 | 0, 0.00 |
| 1314.5 | A | 72, 37.10 | 28, -20.58 | 0, 0.00 |

For a small change of mass, or a mode that the element dominates, and unless the mode mixes with a near one of its own symmetry, a shift is close to ω[√(1 − s(1 − m/m′)) − 1], where m and m′ are the two masses and s is the element's share of the kinetic energy. That is exact for a diatomic molecule, and for any mode to first order in the change of mass. For the mode at 969 cm⁻¹ (A) with ¹⁸O that is 968.7 × [√(1 − 0.989 × 0.1111) − 1] = -54.80 cm⁻¹, against -54.87 from the whole matrix. The shifts are harmonic, and leave out the change of volume and the disorder of a mixture of isotopes.

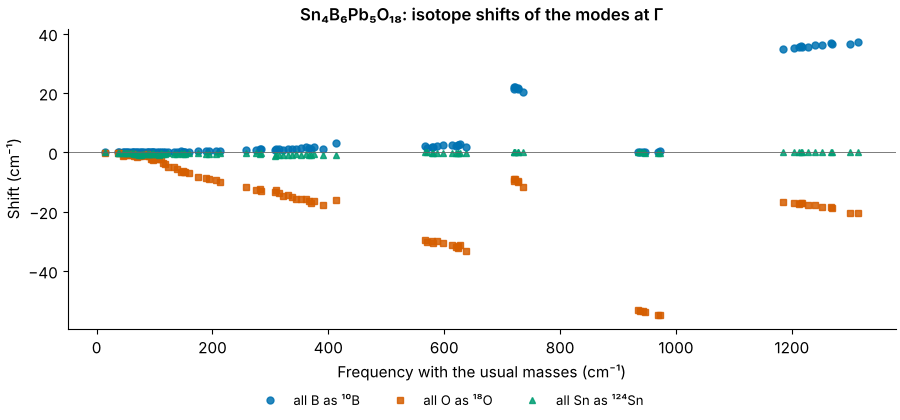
How far each real mode at Γ of ordering F2-13 (P1) moves when all atoms of one element are given another isotope's mass.
